# The vibrations of K3Na7Li8Si6O3F36

The nominal charges in K3Na7Li8Si6O3F36 are K +1, Na +1, Li +1, Si +4, O -2 and F -1. These are the harmonic vibrations of its low states, in a learned interatomic potential.

## S1, at 0.0 meV/atom

Harmonic phonons, in a supercell of 126 atoms: the mean frequency is 10.61 THz and the highest 31.21 THz.
This small supercell only interpolates most wave vectors, so imaginary modes in it are weak evidence of instability. They came out at q = (0.5, 0, 0), 1.11i THz (its cell is too large to follow); q = (0.5, 0, 0.5), 1.11i THz (its cell is too large to follow); q = (0, 0.5, 0), 0.81i THz (its cell is too large to follow); q = (0, 0, 0.5), 0.78i THz (its cell is too large to follow).
On the mesh, 0.5% of the modes came out below 0.3i THz. Imaginary modes count as real in what follows.
The zero-point energy is 65.9 meV/atom. The vibrational free energy is 33.7 meV/atom at 300 K and -186.6 at 900 K, with entropies of 2.58 and 5.51 k per atom.

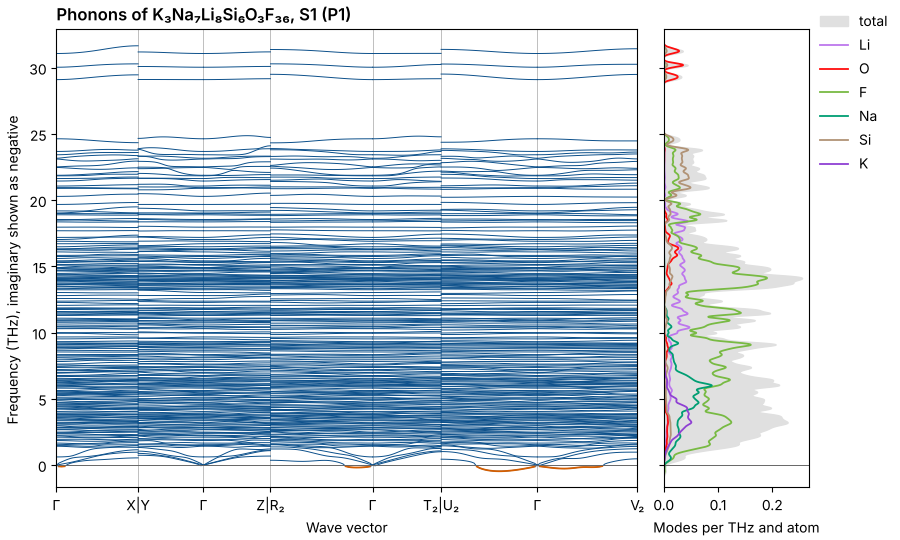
The phonon dispersion of S1, the lowest state, and its density of states by element, from finite displacements in a supercell of 504 atoms in the learned potential, with no splitting of longitudinal and transverse optical modes at Γ. A branch dips to 0.47i THz, but only where it is interpolated: at the wave vectors that the supercell holds, none is imaginary. The search's smaller supercell had given 1.11i THz at q = (0.5, 0, 0), which this one doesn't bear out. The top tenth of the frequency range, which ends near 31.6 THz, is 80% O and 15% Si by kinetic energy, and the lowest 15% of the modes are 56% F and 16% Na.

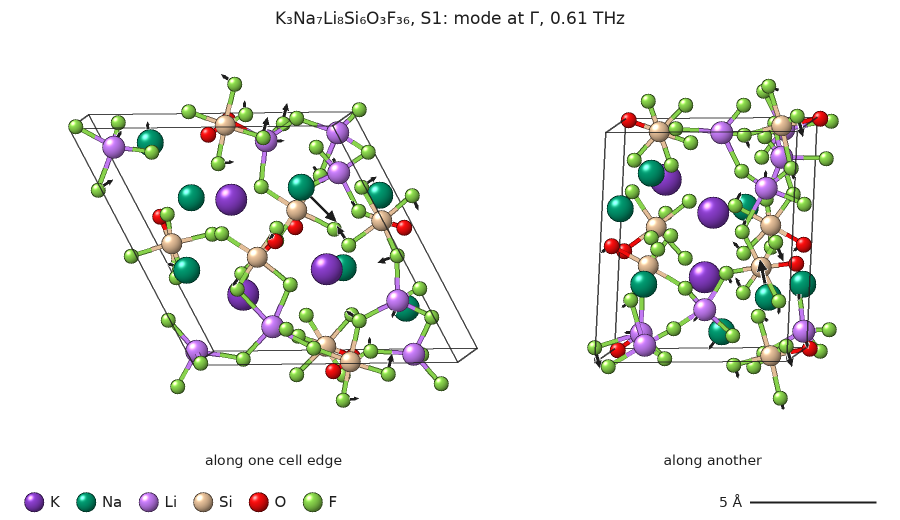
The lowest optical mode at Γ, in S1: 0.61 THz (20 cm⁻¹). By kinetic energy it is 47% Na and 44% F. The arrows give the atoms' displacements, much enlarged and seen along two edges of the cell. Those under 15% of the largest are left out.

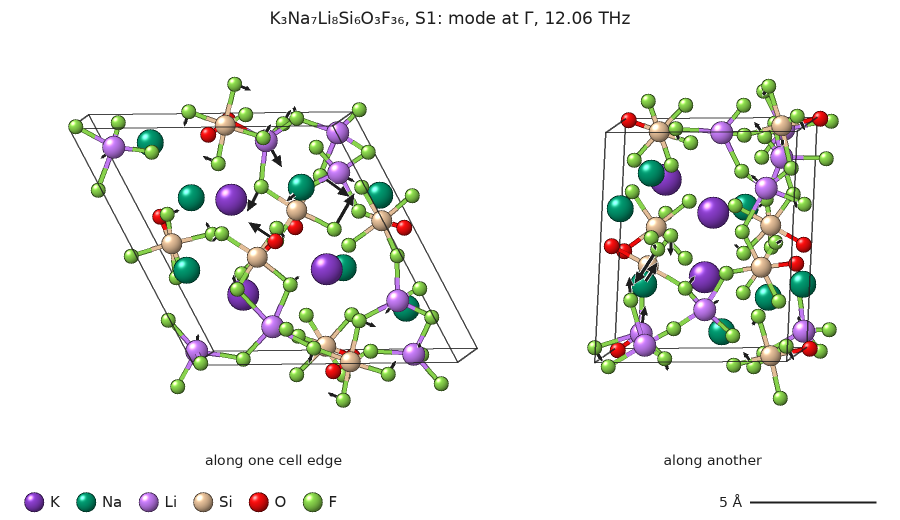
The mode at Γ in which F carries most of the motion, in S1: 12.06 THz (402 cm⁻¹). By kinetic energy it is 93% F. The arrows give the atoms' displacements, much enlarged and seen along two edges of the cell. Those under 15% of the largest are left out.

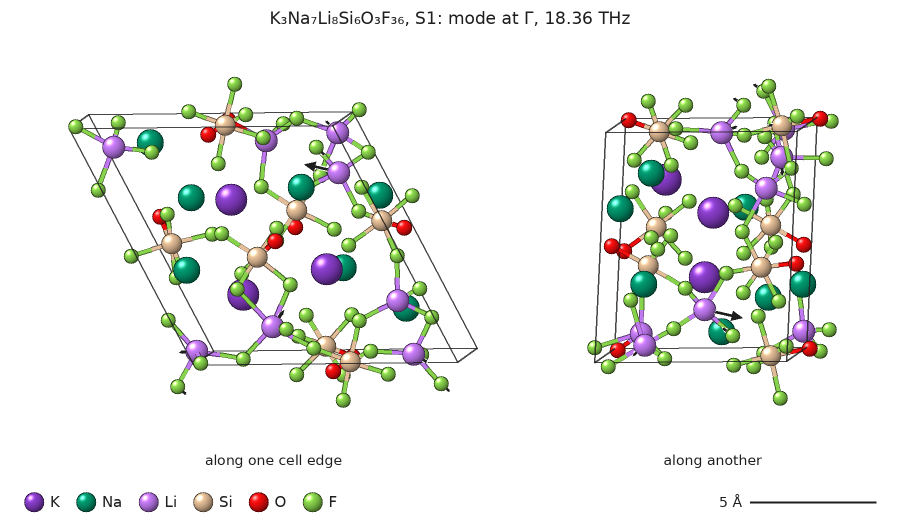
The mode at Γ in which Li carries most of the motion, in S1: 18.36 THz (612 cm⁻¹). By kinetic energy it is 78% Li and 19% F. The arrows give the atoms' displacements, much enlarged and seen along two edges of the cell. Those under 15% of the largest are left out.

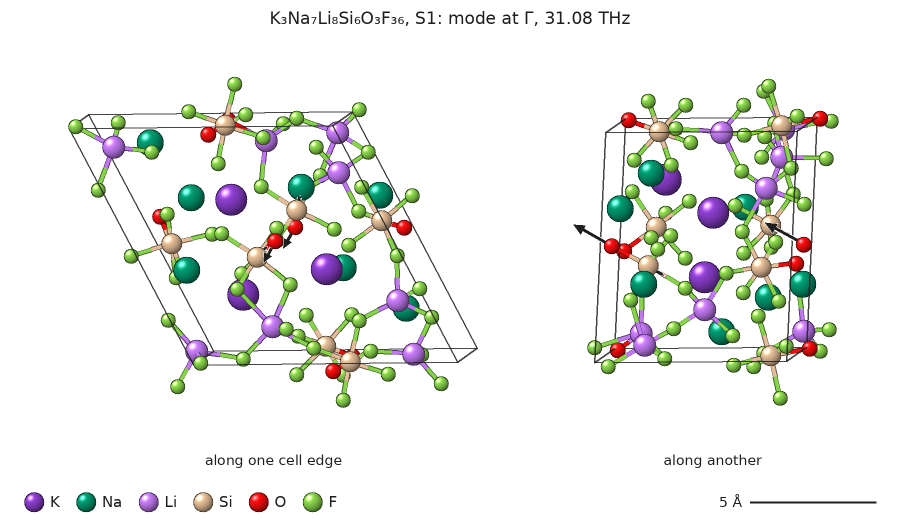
The highest mode at Γ, in S1: 31.08 THz (1037 cm⁻¹). By kinetic energy it is 81% O and 15% Si. The arrows give the atoms' displacements, much enlarged and seen along two edges of the cell. Those under 15% of the largest are left out.

## S5, at +0.7 meV/atom

Harmonic phonons, in a supercell of 126 atoms: the mean frequency is 10.61 THz and the highest 31.57 THz.
This small supercell only interpolates most wave vectors, so imaginary modes in it are weak evidence of instability. They came out at q = (0.5, 0, 0.5), 1.05i THz (its cell is too large to follow); q = (0.5, 0.5, 0), 0.84i THz (its cell is too large to follow); q = (0.5, 0, 0), 0.70i THz (its cell is too large to follow); q = (0, 0, 0.5), 0.64i THz (its cell is too large to follow).
On the mesh, 0.3% of the modes came out below 0.3i THz. Imaginary modes count as real in what follows.
The zero-point energy is 65.8 meV/atom. The vibrational free energy is 34.1 meV/atom at 300 K and -185.2 at 900 K, with entropies of 2.56 and 5.50 k per atom.

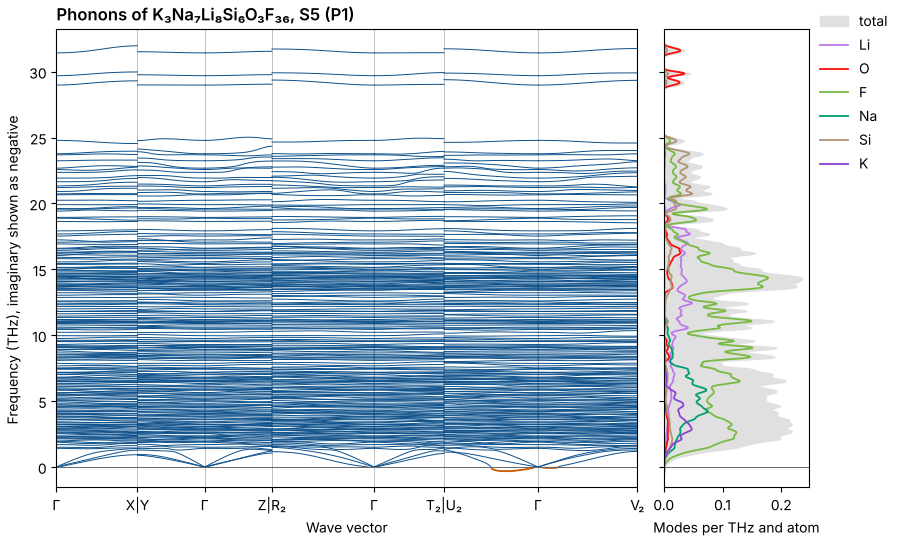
The phonon dispersion of S5, at +0.7 meV/atom, and its density of states by element, from finite displacements in a supercell of 504 atoms in the learned potential, with no splitting of longitudinal and transverse optical modes at Γ. A branch dips to 0.32i THz, but only where it is interpolated: at the wave vectors that the supercell holds, none is imaginary. The search's smaller supercell had given 1.05i THz at q = (0.5, 0, 0.5), which this one doesn't bear out. The top tenth of the frequency range, which ends near 31.9 THz, is 80% O and 16% Si by kinetic energy, and the lowest 15% of the modes are 57% F and 16% K.

## S10, at +1.2 meV/atom

Harmonic phonons, in a supercell of 126 atoms: the mean frequency is 10.60 THz and the highest 29.50 THz.
This small supercell only interpolates most wave vectors, so imaginary modes in it are weak evidence of instability. They came out at q = (0.5, 0.5, 0), 1.13i THz (its cell is too large to follow); q = (0, 0.5, 0), 0.98i THz (its cell is too large to follow); q = (0.5, 0, 0), 0.93i THz (its cell is too large to follow); q = (0.5, 0, 0.5), 0.59i THz (its cell is too large to follow).
On the mesh, 0.4% of the modes came out below 0.3i THz. Imaginary modes count as real in what follows.
The zero-point energy is 65.8 meV/atom. The vibrational free energy is 34.4 meV/atom at 300 K and -184.2 at 900 K, with entropies of 2.55 and 5.48 k per atom.

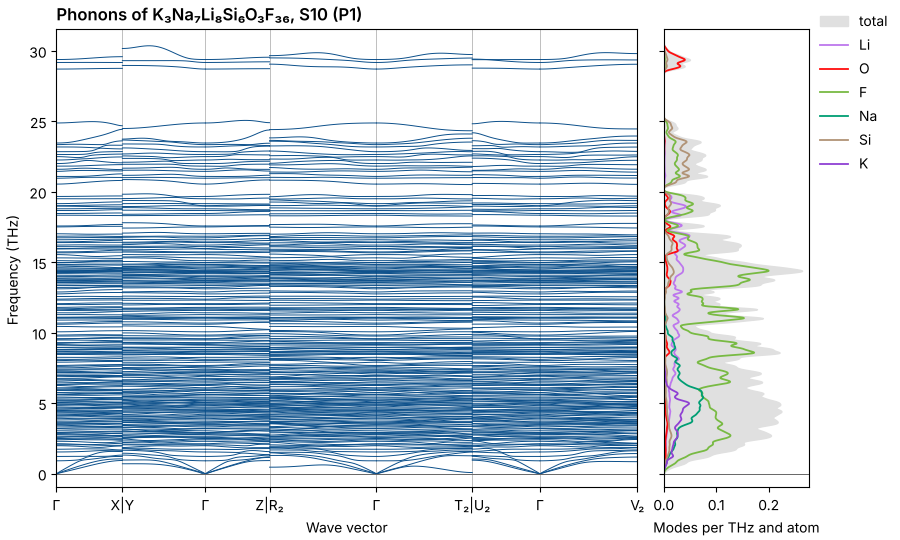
The phonon dispersion of S10, at +1.2 meV/atom, and its density of states by element, from finite displacements in a supercell of 1008 atoms in the learned potential, with no splitting of longitudinal and transverse optical modes at Γ. No branch is imaginary by more than 0.1i THz. The search's smaller supercell had given 1.13i THz at q = (0.5, 0.5, 0), which this one doesn't bear out. The top tenth of the frequency range, which ends near 30.2 THz, is 80% O and 15% Si by kinetic energy, and the lowest 15% of the modes are 59% F.
